# Raman spectra of a single crystal: NaZn6Cu6Ag5I24, polymorph F2

The nominal charges in NaZn6Cu6Ag5I24 are Na +1, Zn +2, Cu +1, Ag +1 and I -1.

## Ordering F2-51 (P1)

It stands for 48% of the polymorph at 300 K. Its modes are its own, so what follows isn't averaged with other orderings.

The modes are from r²SCAN+rVV10, and the response to a field from r²SCAN, in our DFT code.

A single crystal shows a mode's Raman tensor entry by entry. With the laser polarised along i and the analyser along j, a line's area goes as the square of the entry ij, summed over a degenerate mode's partners, times (ν₀ − ν)⁴ (n + 1)/ν, as in a powder. The tensors are those calculated for the Raman spectrum, in the Cartesian axes of the relaxed cell, and are printed in its log.

The largest area is that of the mode at 130 cm⁻¹ (A) in the geometry yy, where the squared entry is 7.0043 Å⁴/amu. With that as 100, at 532 nm and 300 K, the areas are:

| cm⁻¹ | Symmetry | xx | yy | zz | yz | xz | xy |
| --- | --- | --- | --- | --- | --- | --- | --- |
| 23.7 | A | 9.0 | 6.0 | 3.1 | 2.8 | 0.0 | 0.0 |
| 24.3 | A | 1.3 | 8.0 | 2.8 | 0.2 | 1.9 | 0.0 |
| 25.5 | A | 0.4 | 2.8 | 0.1 | 1.0 | 0.6 | 1.7 |
| 26.4 | A | 4.2 | 0.6 | 0.1 | 0.4 | 1.9 | 2.1 |
| 27.3 | A | 1.0 | 1.1 | 4.2 | 1.2 | 3.7 | 0.1 |
| 28.1 | A | 0.8 | 0.1 | 2.8 | 0.0 | 0.8 | 0.0 |
| 28.6 | A | 5.5 | 1.1 | 3.3 | 0.2 | 1.1 | 0.1 |
| 29.3 | A | 2.2 | 0.5 | 0.3 | 1.6 | 2.0 | 0.0 |
| 29.5 | A | 0.4 | 0.9 | 0.1 | 3.4 | 1.8 | 0.0 |
| 29.9 | A | 1.9 | 0.5 | 0.2 | 1.9 | 0.1 | 0.1 |
| 31.0 | A | 0.7 | 5.1 | 3.1 | 1.6 | 4.2 | 1.1 |
| 31.7 | A | 7.3 | 0.1 | 3.1 | 4.2 | 0.1 | 2.7 |
| 32.6 | A | 0.0 | 16.9 | 0.1 | 6.5 | 1.8 | 0.1 |
| 33.4 | A | 0.1 | 0.4 | 1.5 | 0.6 | 4.3 | 0.7 |
| 34.9 | A | 25.3 | 15.5 | 1.0 | 0.6 | 1.5 | 0.4 |
| 35.6 | A | 0.2 | 0.1 | 0.2 | 0.9 | 3.6 | 0.6 |
| 37.3 | A | 1.7 | 11.7 | 5.9 | 0.0 | 3.0 | 0.0 |
| 38.3 | A | 2.6 | 0.3 | 3.1 | 3.0 | 0.2 | 0.3 |
| 38.6 | A | 0.8 | 2.0 | 1.8 | 0.0 | 4.6 | 0.3 |
| 39.0 | A | 3.9 | 1.4 | 0.4 | 9.4 | 8.2 | 1.6 |
| 39.5 | A | 3.6 | 4.6 | 15.1 | 0.1 | 10.6 | 3.5 |
| 40.7 | A | 1.3 | 3.7 | 0.0 | 1.1 | 0.3 | 0.2 |
| 41.6 | A | 4.7 | 11.7 | 2.0 | 0.2 | 2.4 | 0.1 |
| 43.1 | A | 0.6 | 3.3 | 0.4 | 1.2 | 5.8 | 0.2 |
| 43.2 | A | 1.9 | 0.6 | 0.5 | 1.8 | 0.1 | 0.1 |
| 45.4 | A | 3.5 | 0.4 | 0.4 | 0.8 | 5.7 | 0.1 |
| 45.9 | A | 0.4 | 0.0 | 0.2 | 0.4 | 1.4 | 1.1 |
| 48.2 | A | 4.9 | 0.8 | 0.3 | 4.7 | 0.2 | 4.5 |
| 48.5 | A | 2.6 | 0.2 | 0.0 | 0.0 | 1.9 | 0.2 |
| 49.3 | A | 2.7 | 1.7 | 0.1 | 2.6 | 1.4 | 0.1 |
| 49.5 | A | 0.2 | 3.3 | 0.9 | 0.2 | 0.9 | 0.1 |
| 50.5 | A | 2.3 | 0.0 | 0.0 | 2.0 | 0.0 | 0.4 |
| 51.6 | A | 0.2 | 0.0 | 1.2 | 0.1 | 0.3 | 0.3 |
| 52.0 | A | 0.1 | 4.6 | 17.6 | 4.2 | 0.0 | 0.2 |
| 53.3 | A | 8.1 | 0.0 | 5.4 | 1.1 | 0.0 | 1.4 |
| 53.8 | A | 2.2 | 0.6 | 10.2 | 1.9 | 0.0 | 0.3 |
| 54.5 | A | 11.1 | 16.2 | 2.5 | 8.3 | 3.0 | 0.2 |
| 55.7 | A | 9.7 | 4.0 | 0.0 | 0.0 | 0.0 | 0.7 |
| 55.7 | A | 0.0 | 13.3 | 19.5 | 2.1 | 0.6 | 0.2 |
| 56.7 | A | 0.0 | 0.3 | 0.2 | 3.4 | 7.4 | 1.0 |
| 58.3 | A | 20.4 | 2.6 | 6.1 | 13.4 | 16.0 | 1.3 |
| 58.7 | A | 4.7 | 1.0 | 17.1 | 7.7 | 20.9 | 24.7 |
| 59.4 | A | 1.1 | 1.1 | 0.6 | 0.1 | 0.6 | 0.2 |
| 59.7 | A | 29.2 | 72.9 | 1.3 | 0.6 | 5.2 | 2.0 |
| 61.5 | A | 3.9 | 14.6 | 22.0 | 11.4 | 1.2 | 1.5 |
| 61.8 | A | 0.1 | 0.1 | 0.0 | 0.1 | 2.5 | 0.8 |
| 62.3 | A | 7.7 | 3.0 | 0.0 | 0.0 | 2.2 | 2.0 |
| 63.9 | A | 6.4 | 5.8 | 0.6 | 0.4 | 0.4 | 0.4 |
| 64.7 | A | 0.2 | 0.2 | 4.5 | 2.4 | 4.0 | 0.0 |
| 69.9 | A | 0.2 | 0.6 | 0.7 | 1.6 | 3.5 | 0.2 |
| 70.3 | A | 1.4 | 3.9 | 0.2 | 0.0 | 0.8 | 1.4 |
| 79.8 | A | 6.0 | 10.4 | 11.1 | 0.8 | 0.0 | 0.1 |
| 87.0 | A | 69.6 | 68.7 | 68.6 | 0.4 | 0.1 | 0.4 |
| 90.5 | A | 2.8 | 0.8 | 0.0 | 1.3 | 0.0 | 0.4 |
| 92.9 | A | 0.0 | 0.1 | 0.2 | 0.0 | 0.0 | 0.0 |
| 96.9 | A | 2.6 | 0.2 | 0.4 | 0.1 | 0.0 | 0.6 |
| 98.0 | A | 0.1 | 4.0 | 1.6 | 0.1 | 0.2 | 0.4 |
| 99.6 | A | 2.6 | 0.8 | 0.3 | 0.2 | 0.7 | 0.3 |
| 100.9 | A | 0.0 | 0.3 | 2.1 | 0.0 | 0.1 | 0.0 |
| 101.5 | A | 0.0 | 0.5 | 0.0 | 2.8 | 0.0 | 0.7 |
| 102.4 | A | 2.6 | 0.8 | 0.2 | 0.3 | 0.9 | 0.0 |
| 104.4 | A | 0.3 | 0.0 | 1.9 | 8.7 | 1.4 | 1.4 |
| 105.4 | A | 6.4 | 0.0 | 3.8 | 1.9 | 4.2 | 0.3 |
| 106.6 | A | 0.0 | 7.3 | 1.4 | 3.0 | 1.0 | 0.6 |
| 107.2 | A | 0.3 | 8.3 | 14.9 | 2.1 | 3.4 | 0.8 |
| 108.3 | A | 4.5 | 0.9 | 0.9 | 0.4 | 1.8 | 0.1 |
| 110.0 | A | 12.8 | 1.2 | 3.8 | 1.1 | 0.3 | 1.1 |
| 111.2 | A | 7.8 | 0.6 | 0.9 | 0.5 | 1.8 | 0.3 |
| 111.8 | A | 2.7 | 0.2 | 6.3 | 4.8 | 0.3 | 5.3 |
| 113.5 | A | 10.0 | 0.1 | 1.1 | 0.5 | 7.0 | 0.0 |
| 114.0 | A | 1.0 | 4.5 | 0.4 | 0.0 | 0.1 | 0.5 |
| 116.2 | A | 0.1 | 5.2 | 18.1 | 0.4 | 1.2 | 5.2 |
| 117.5 | A | 0.0 | 0.0 | 0.2 | 2.5 | 1.8 | 0.3 |
| 118.3 | A | 4.5 | 7.0 | 2.5 | 0.2 | 1.3 | 0.0 |
| 118.7 | A | 2.4 | 0.0 | 0.0 | 3.5 | 0.5 | 0.6 |
| 119.7 | A | 0.4 | 2.8 | 1.5 | 1.9 | 1.8 | 10.0 |
| 120.6 | A | 1.9 | 0.9 | 2.6 | 2.1 | 1.8 | 0.4 |
| 122.1 | A | 1.0 | 5.6 | 0.2 | 1.0 | 5.2 | 1.6 |
| 124.4 | A | 0.1 | 8.2 | 5.5 | 1.3 | 1.5 | 0.0 |
| 125.1 | A | 12.0 | 30.5 | 0.2 | 3.8 | 2.4 | 0.3 |
| 126.1 | A | 0.0 | 2.0 | 0.2 | 1.0 | 0.8 | 0.1 |
| 126.7 | A | 4.0 | 1.6 | 0.7 | 0.0 | 0.0 | 0.1 |
| 128.1 | A | 20.1 | 4.0 | 18.9 | 0.0 | 1.0 | 3.3 |
| 129.1 | A | 0.0 | 2.2 | 2.7 | 3.7 | 1.0 | 1.7 |
| 129.9 | A | 48.9 | 41.2 | 53.0 | 1.2 | 1.7 | 0.7 |
| 130.4 | A | 69.9 | 100.0 | 44.1 | 0.1 | 0.7 | 1.8 |
| 131.3 | A | 5.8 | 28.7 | 14.6 | 3.8 | 1.8 | 0.0 |
| 132.9 | A | 0.1 | 0.6 | 1.8 | 1.6 | 0.0 | 1.7 |
| 133.8 | A | 3.9 | 1.1 | 3.3 | 3.5 | 0.0 | 1.8 |
| 135.4 | A | 12.0 | 5.7 | 13.2 | 7.5 | 21.1 | 0.6 |
| 135.9 | A | 1.9 | 5.7 | 0.7 | 2.1 | 2.6 | 0.5 |
| 136.3 | A | 17.0 | 10.4 | 0.4 | 20.1 | 7.3 | 1.2 |
| 137.2 | A | 4.3 | 0.3 | 7.2 | 0.2 | 9.3 | 0.6 |
| 137.8 | A | 0.8 | 0.4 | 10.3 | 11.9 | 0.4 | 1.7 |
| 138.1 | A | 1.1 | 0.5 | 4.4 | 0.4 | 0.6 | 0.0 |
| 138.6 | A | 1.3 | 0.1 | 0.6 | 0.1 | 0.9 | 0.0 |
| 139.1 | A | 0.4 | 6.6 | 0.0 | 0.4 | 0.0 | 0.0 |
| 139.4 | A | 3.7 | 7.1 | 0.0 | 2.0 | 0.0 | 0.0 |
| 140.3 | A | 0.1 | 0.9 | 0.3 | 0.0 | 0.8 | 0.1 |
| 140.6 | A | 13.2 | 4.5 | 1.0 | 0.2 | 1.4 | 0.0 |
| 141.4 | A | 0.1 | 0.1 | 1.0 | 0.6 | 2.5 | 0.4 |
| 142.8 | A | 8.3 | 0.6 | 1.7 | 0.1 | 2.7 | 0.8 |
| 164.5 | A | 0.2 | 0.2 | 1.2 | 0.0 | 0.2 | 0.1 |
| 166.0 | A | 0.4 | 0.2 | 0.2 | 0.2 | 0.1 | 0.2 |
| 166.5 | A | 0.3 | 1.0 | 0.1 | 0.0 | 0.1 | 0.0 |
| 168.6 | A | 0.6 | 0.1 | 0.0 | 0.1 | 0.0 | 0.0 |
| 169.4 | A | 0.0 | 0.2 | 0.3 | 0.0 | 0.1 | 0.1 |
| 170.1 | A | 0.0 | 0.1 | 0.1 | 0.0 | 0.0 | 0.1 |
| 170.6 | A | 0.0 | 0.0 | 0.5 | 0.1 | 0.0 | 0.0 |
| 171.8 | A | 0.0 | 0.1 | 0.3 | 0.1 | 0.3 | 0.1 |
| 172.4 | A | 0.4 | 0.0 | 0.0 | 0.0 | 0.0 | 0.0 |
| 173.0 | A | 0.0 | 0.4 | 0.0 | 0.0 | 0.0 | 0.0 |
| 173.8 | A | 0.1 | 0.2 | 0.9 | 0.1 | 0.0 | 0.1 |
| 175.7 | A | 0.3 | 0.2 | 0.2 | 0.1 | 0.1 | 0.1 |
| 176.7 | A | 0.0 | 0.2 | 0.1 | 0.1 | 0.0 | 0.0 |
| 177.1 | A | 0.1 | 0.0 | 0.3 | 0.0 | 0.0 | 0.0 |
| 179.9 | A | 0.3 | 0.4 | 3.5 | 0.1 | 0.3 | 1.4 |
| 181.9 | A | 0.7 | 0.1 | 0.0 | 0.0 | 1.2 | 0.4 |
| 183.6 | A | 0.0 | 0.0 | 0.0 | 0.0 | 0.0 | 0.1 |
| 184.4 | A | 0.7 | 0.2 | 0.0 | 0.0 | 0.1 | 0.2 |
| 185.2 | A | 0.0 | 0.5 | 0.1 | 0.1 | 0.0 | 0.1 |
| 186.2 | A | 0.2 | 0.2 | 0.8 | 0.0 | 0.0 | 0.0 |
| 190.1 | A | 0.0 | 0.1 | 0.0 | 0.0 | 0.0 | 0.0 |

The polar modes' values are for transverse waves, and a geometry that makes a longitudinal or an oblique wave would shift them.

The Raman tensors are static ones, which hold for a laser well below the crystal's electronic transitions. On its k-mesh, r²SCAN+rVV10 gives 2.11 eV for both the gap and the smallest direct gap. The r²SCAN run for the field gives a gap of 2.16 eV on its own mesh. The laser's 2.33 eV is above every gap calculated here, so the crystal is likely to absorb the light and scatter it resonantly.

These gaps are only a guide to where absorption starts, since semilocal functionals tend to make gaps too small, a k-mesh can miss the band edges, and excitons are left out. The modes' frequencies and symmetries don't depend on the laser, but the strengths are those of scattering far from resonance, and a spectrum measured with this laser may have different ones.

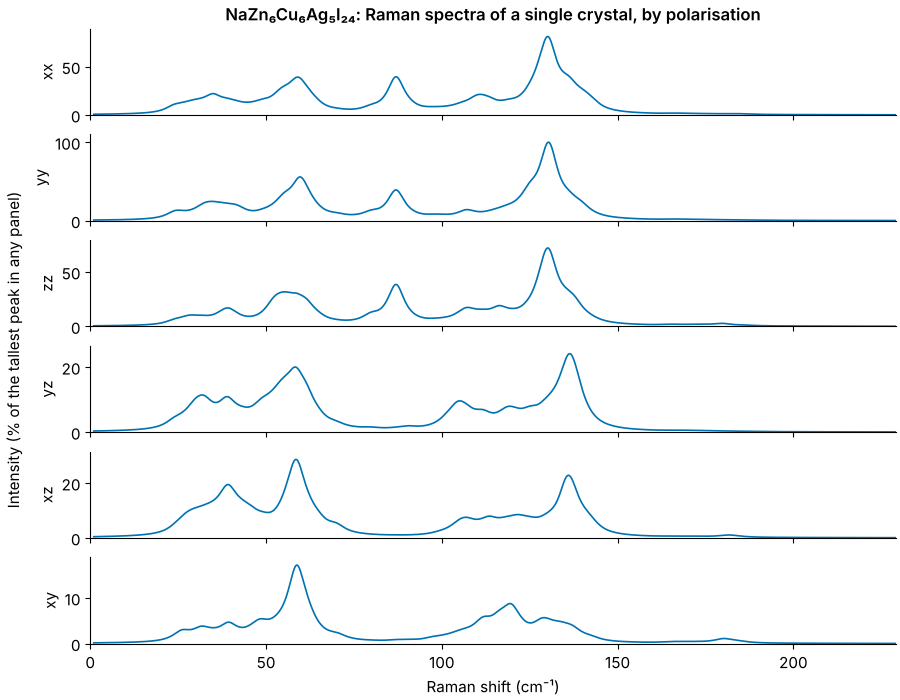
The Raman spectra of a single crystal of ordering F2-51 (P1) at 532 nm and 300 K, with resonance left out. Each panel's two letters are the Cartesian axes along which the incoming and the scattered light are polarised, and each has its own scale. Lines are drawn 6 cm⁻¹ wide.

## Ordering F2-199 (P1)

It stands for 31% of the polymorph at 300 K. Its modes are its own, so what follows isn't averaged with other orderings.

The modes are from r²SCAN+rVV10, in our DFT code.

The Raman tensors are from the forces in finite fields, in VASP's r²SCAN.

A single crystal shows a mode's Raman tensor entry by entry. With the laser polarised along i and the analyser along j, a line's area goes as the square of the entry ij, summed over a degenerate mode's partners, times (ν₀ − ν)⁴ (n + 1)/ν, as in a powder. The tensors are those calculated for the Raman spectrum, in the Cartesian axes of the relaxed cell, and are printed in its log.

The largest area is that of the mode at 130 cm⁻¹ (A) in the geometry xx, where the squared entry is 10.4923 Å⁴/amu. With that as 100, at 532 nm and 300 K, the areas are:

| cm⁻¹ | Symmetry | xx | yy | zz | yz | xz | xy |
| --- | --- | --- | --- | --- | --- | --- | --- |
| 23.1 | A | 0.0 | 0.5 | 4.2 | 0.3 | 0.3 | 0.1 |
| 24.8 | A | 0.1 | 1.4 | 0.8 | 7.6 | 0.1 | 2.7 |
| 25.5 | A | 2.7 | 3.5 | 0.0 | 0.0 | 0.0 | 0.1 |
| 26.9 | A | 1.0 | 4.7 | 2.9 | 0.1 | 3.0 | 0.2 |
| 27.5 | A | 0.8 | 0.8 | 6.7 | 0.9 | 3.0 | 0.6 |
| 27.6 | A | 7.0 | 0.0 | 0.5 | 0.2 | 1.2 | 0.1 |
| 28.1 | A | 1.2 | 0.3 | 0.8 | 0.0 | 1.1 | 0.6 |
| 28.8 | A | 0.1 | 2.8 | 0.2 | 0.0 | 1.1 | 0.0 |
| 29.7 | A | 0.7 | 1.0 | 0.0 | 1.7 | 0.0 | 0.1 |
| 30.9 | A | 1.6 | 1.1 | 0.7 | 2.1 | 0.0 | 1.1 |
| 31.1 | A | 16.4 | 19.0 | 1.8 | 0.3 | 0.3 | 1.0 |
| 32.0 | A | 0.5 | 0.6 | 1.4 | 1.8 | 5.1 | 1.0 |
| 33.1 | A | 0.1 | 2.2 | 2.5 | 3.3 | 0.0 | 0.1 |
| 33.4 | A | 0.3 | 6.7 | 0.5 | 1.5 | 2.0 | 0.1 |
| 34.7 | A | 0.0 | 0.2 | 2.3 | 0.6 | 0.6 | 0.0 |
| 36.3 | A | 0.8 | 1.0 | 0.0 | 0.1 | 0.0 | 0.0 |
| 36.6 | A | 1.8 | 5.9 | 0.7 | 7.3 | 4.4 | 0.7 |
| 37.4 | A | 0.1 | 0.6 | 3.4 | 0.0 | 0.0 | 0.0 |
| 37.7 | A | 0.6 | 2.0 | 0.5 | 0.8 | 1.6 | 1.4 |
| 38.6 | A | 7.1 | 0.8 | 0.0 | 0.1 | 3.1 | 1.1 |
| 40.8 | A | 0.3 | 4.0 | 3.6 | 0.6 | 0.4 | 0.9 |
| 41.8 | A | 2.2 | 0.1 | 0.9 | 0.4 | 0.3 | 0.0 |
| 42.5 | A | 2.0 | 1.0 | 0.4 | 0.0 | 0.8 | 0.0 |
| 43.4 | A | 0.6 | 4.6 | 8.4 | 1.9 | 4.5 | 1.9 |
| 44.3 | A | 0.5 | 7.7 | 1.0 | 1.4 | 4.7 | 0.3 |
| 44.7 | A | 2.9 | 0.0 | 0.6 | 0.3 | 1.6 | 0.0 |
| 45.2 | A | 5.6 | 0.1 | 2.2 | 0.8 | 0.4 | 1.5 |
| 45.6 | A | 1.8 | 1.4 | 0.5 | 0.0 | 1.1 | 0.0 |
| 47.8 | A | 1.0 | 0.3 | 0.1 | 3.4 | 4.0 | 0.0 |
| 48.5 | A | 1.8 | 0.0 | 0.1 | 2.0 | 3.6 | 0.0 |
| 50.6 | A | 2.1 | 0.4 | 0.8 | 1.3 | 3.8 | 1.6 |
| 51.0 | A | 2.2 | 8.1 | 0.0 | 0.3 | 0.6 | 1.1 |
| 51.9 | A | 2.4 | 2.1 | 0.2 | 0.0 | 1.2 | 0.5 |
| 52.6 | A | 0.6 | 0.1 | 2.9 | 2.5 | 0.1 | 0.5 |
| 53.1 | A | 6.8 | 14.3 | 0.2 | 0.0 | 4.6 | 0.0 |
| 53.7 | A | 2.4 | 9.5 | 0.3 | 1.2 | 0.9 | 2.1 |
| 54.5 | A | 0.2 | 2.1 | 4.6 | 1.3 | 0.0 | 1.9 |
| 55.8 | A | 6.0 | 4.2 | 2.5 | 0.8 | 1.3 | 0.0 |
| 55.9 | A | 0.0 | 0.2 | 10.9 | 2.6 | 1.5 | 0.1 |
| 56.2 | A | 1.0 | 4.5 | 0.0 | 4.1 | 0.7 | 0.4 |
| 57.5 | A | 0.6 | 26.1 | 7.0 | 0.3 | 4.5 | 0.0 |
| 58.6 | A | 2.9 | 2.8 | 15.0 | 8.2 | 1.6 | 1.3 |
| 59.4 | A | 39.2 | 2.5 | 10.0 | 13.8 | 3.4 | 6.7 |
| 59.9 | A | 0.6 | 0.3 | 7.8 | 0.0 | 14.6 | 6.2 |
| 61.4 | A | 4.1 | 3.6 | 1.3 | 0.5 | 1.7 | 1.6 |
| 61.6 | A | 5.1 | 12.3 | 3.9 | 0.4 | 0.0 | 0.2 |
| 63.3 | A | 0.3 | 0.7 | 0.0 | 1.1 | 2.6 | 0.2 |
| 64.0 | A | 1.3 | 0.0 | 1.5 | 0.4 | 8.2 | 3.9 |
| 65.3 | A | 0.5 | 12.4 | 2.5 | 1.5 | 0.2 | 0.1 |
| 68.3 | A | 0.9 | 3.1 | 1.2 | 1.5 | 1.8 | 0.2 |
| 71.9 | A | 0.1 | 0.1 | 0.0 | 0.5 | 0.6 | 0.0 |
| 80.9 | A | 3.3 | 7.5 | 8.2 | 0.4 | 0.0 | 0.2 |
| 86.5 | A | 48.2 | 42.5 | 49.0 | 0.4 | 0.0 | 0.3 |
| 90.8 | A | 1.6 | 0.1 | 2.9 | 0.0 | 0.0 | 0.1 |
| 93.2 | A | 0.0 | 1.7 | 0.1 | 0.0 | 0.0 | 0.0 |
| 96.8 | A | 1.3 | 2.0 | 0.4 | 0.0 | 0.2 | 0.2 |
| 97.5 | A | 2.2 | 0.0 | 0.0 | 0.2 | 0.0 | 0.1 |
| 99.1 | A | 3.6 | 0.4 | 0.0 | 0.7 | 0.1 | 0.2 |
| 100.4 | A | 0.0 | 1.0 | 1.8 | 0.4 | 0.6 | 0.1 |
| 101.6 | A | 1.0 | 0.2 | 0.1 | 0.4 | 0.2 | 0.0 |
| 103.4 | A | 0.1 | 0.1 | 5.0 | 0.8 | 0.2 | 0.7 |
| 104.6 | A | 2.0 | 1.6 | 6.2 | 0.4 | 2.1 | 1.1 |
| 105.0 | A | 2.2 | 1.0 | 1.1 | 2.2 | 0.7 | 0.0 |
| 107.0 | A | 4.0 | 4.7 | 1.9 | 0.8 | 0.3 | 0.0 |
| 109.0 | A | 1.9 | 0.0 | 2.4 | 0.4 | 0.0 | 0.0 |
| 109.8 | A | 0.1 | 5.1 | 0.2 | 0.1 | 1.1 | 0.6 |
| 110.5 | A | 3.3 | 3.7 | 0.6 | 0.0 | 0.5 | 0.7 |
| 111.1 | A | 0.8 | 2.7 | 0.6 | 0.3 | 5.5 | 0.3 |
| 112.0 | A | 2.0 | 3.3 | 5.9 | 0.8 | 1.2 | 1.1 |
| 114.5 | A | 0.6 | 3.5 | 3.1 | 0.4 | 0.2 | 0.0 |
| 114.8 | A | 3.0 | 13.4 | 2.2 | 7.0 | 0.2 | 1.4 |
| 116.5 | A | 3.0 | 2.7 | 3.3 | 2.4 | 0.2 | 1.4 |
| 116.7 | A | 0.2 | 3.6 | 0.0 | 0.5 | 0.1 | 1.5 |
| 117.7 | A | 1.7 | 3.4 | 0.3 | 1.5 | 4.2 | 0.2 |
| 119.3 | A | 2.0 | 1.1 | 1.1 | 3.8 | 1.5 | 4.5 |
| 120.7 | A | 0.4 | 0.0 | 6.9 | 0.7 | 0.2 | 3.3 |
| 121.7 | A | 9.9 | 0.7 | 3.2 | 0.7 | 2.0 | 4.0 |
| 123.0 | A | 0.4 | 0.1 | 0.4 | 0.2 | 0.1 | 0.8 |
| 125.0 | A | 0.4 | 0.9 | 2.2 | 2.5 | 0.8 | 1.1 |
| 125.8 | A | 0.7 | 8.4 | 1.2 | 0.3 | 1.9 | 0.1 |
| 126.4 | A | 0.6 | 0.1 | 4.1 | 1.2 | 4.0 | 0.0 |
| 127.3 | A | 2.7 | 0.3 | 0.4 | 0.1 | 0.0 | 0.2 |
| 127.8 | A | 9.0 | 0.9 | 0.0 | 0.7 | 0.3 | 1.2 |
| 128.5 | A | 0.7 | 2.2 | 0.0 | 4.8 | 4.8 | 0.2 |
| 129.8 | A | 100.0 | 82.4 | 84.3 | 3.0 | 0.6 | 2.6 |
| 130.5 | A | 0.6 | 6.5 | 1.2 | 0.4 | 1.2 | 0.0 |
| 131.1 | A | 1.0 | 0.3 | 0.0 | 0.3 | 0.1 | 0.7 |
| 131.6 | A | 2.9 | 4.5 | 0.2 | 0.5 | 0.7 | 0.0 |
| 133.2 | A | 0.0 | 14.7 | 2.8 | 2.2 | 0.0 | 0.2 |
| 133.3 | A | 0.7 | 11.1 | 13.6 | 5.2 | 12.0 | 0.2 |
| 134.3 | A | 2.8 | 4.1 | 3.1 | 4.8 | 0.1 | 1.0 |
| 134.5 | A | 2.0 | 0.2 | 1.6 | 2.3 | 0.0 | 2.4 |
| 136.0 | A | 0.4 | 0.7 | 1.0 | 0.3 | 1.5 | 0.0 |
| 136.5 | A | 9.8 | 0.3 | 0.2 | 6.4 | 12.5 | 0.1 |
| 136.9 | A | 1.4 | 0.1 | 0.2 | 2.9 | 3.8 | 0.1 |
| 137.4 | A | 5.5 | 15.0 | 0.2 | 2.7 | 0.0 | 0.0 |
| 138.4 | A | 5.1 | 0.0 | 0.0 | 0.1 | 0.8 | 0.3 |
| 138.7 | A | 1.2 | 1.7 | 2.6 | 4.4 | 0.0 | 0.1 |
| 139.2 | A | 3.5 | 2.6 | 0.1 | 0.1 | 1.1 | 0.3 |
| 140.2 | A | 0.0 | 1.5 | 1.1 | 0.6 | 0.4 | 0.2 |
| 141.3 | A | 7.6 | 0.8 | 4.6 | 0.2 | 2.7 | 1.1 |
| 143.5 | A | 1.0 | 5.4 | 1.0 | 0.0 | 2.8 | 0.2 |
| 163.0 | A | 0.1 | 0.0 | 0.5 | 0.1 | 0.1 | 0.1 |
| 164.5 | A | 0.0 | 1.2 | 0.0 | 0.0 | 0.3 | 0.0 |
| 165.5 | A | 0.4 | 0.5 | 0.2 | 0.2 | 0.0 | 0.2 |
| 167.9 | A | 0.0 | 0.1 | 0.2 | 0.1 | 0.1 | 0.0 |
| 169.6 | A | 0.2 | 0.0 | 0.0 | 0.1 | 0.1 | 0.2 |
| 170.5 | A | 0.2 | 0.1 | 0.0 | 0.0 | 0.0 | 0.0 |
| 171.3 | A | 0.2 | 0.2 | 0.2 | 0.0 | 0.0 | 0.0 |
| 171.7 | A | 0.3 | 0.3 | 0.1 | 0.0 | 0.1 | 0.0 |
| 172.4 | A | 0.3 | 0.2 | 0.2 | 0.1 | 0.0 | 0.0 |
| 172.9 | A | 0.4 | 0.1 | 0.0 | 0.1 | 0.0 | 0.0 |
| 173.3 | A | 0.0 | 0.0 | 0.3 | 0.1 | 0.0 | 0.0 |
| 176.4 | A | 0.0 | 0.1 | 0.0 | 0.0 | 0.0 | 0.0 |
| 177.8 | A | 0.0 | 0.1 | 0.5 | 0.1 | 0.1 | 0.2 |
| 178.4 | A | 0.1 | 0.1 | 0.2 | 0.0 | 0.1 | 0.2 |
| 181.1 | A | 0.0 | 0.0 | 1.0 | 0.0 | 1.0 | 0.5 |
| 183.3 | A | 0.4 | 0.4 | 0.6 | 0.1 | 0.0 | 0.4 |
| 184.3 | A | 0.3 | 0.2 | 0.1 | 0.0 | 0.0 | 0.0 |
| 185.4 | A | 0.0 | 0.0 | 0.4 | 0.1 | 0.0 | 0.0 |
| 186.0 | A | 0.0 | 0.0 | 0.2 | 0.1 | 0.1 | 0.0 |
| 187.8 | A | 0.3 | 0.3 | 0.0 | 0.0 | 0.0 | 0.1 |
| 189.3 | A | 0.0 | 0.1 | 0.5 | 0.0 | 0.0 | 0.0 |

The polar modes' values are for transverse waves, and a geometry that makes a longitudinal or an oblique wave would shift them.

The Raman tensors are static ones, which hold for a laser well below the crystal's electronic transitions. On its k-mesh, r²SCAN+rVV10 gives 2.12 eV for both the gap and the smallest direct gap. The r²SCAN run for the field gives a gap of 2.17 eV on its own mesh. VASP's runs for the Raman tensors give 2.16 eV. The laser's 2.33 eV is above every gap calculated here, so the crystal is likely to absorb the light and scatter it resonantly.

These gaps are only a guide to where absorption starts, since semilocal functionals tend to make gaps too small, a k-mesh can miss the band edges, and excitons are left out. The modes' frequencies and symmetries don't depend on the laser, but the strengths are those of scattering far from resonance, and a spectrum measured with this laser may have different ones.

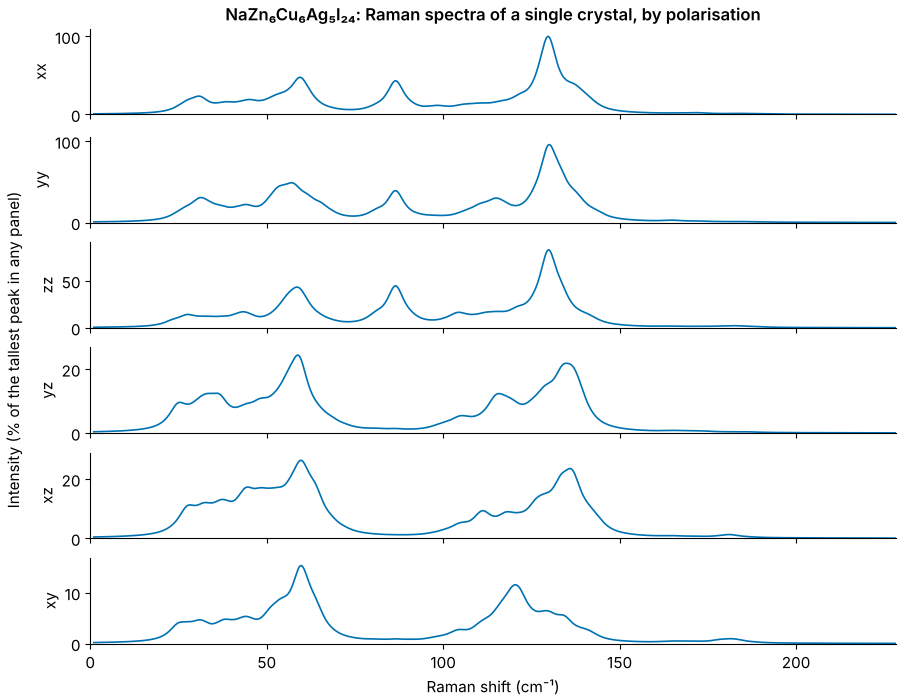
The Raman spectra of a single crystal of ordering F2-199 (P1) at 532 nm and 300 K, with resonance left out. Each panel's two letters are the Cartesian axes along which the incoming and the scattered light are polarised, and each has its own scale. Lines are drawn 6 cm⁻¹ wide.

## Ordering F2-1 (P1)

It stands for 15% of the polymorph at 300 K. Its modes are its own, so what follows isn't averaged with other orderings.

The modes are from r²SCAN+rVV10, and the response to a field from r²SCAN, in our DFT code.

A single crystal shows a mode's Raman tensor entry by entry. With the laser polarised along i and the analyser along j, a line's area goes as the square of the entry ij, summed over a degenerate mode's partners, times (ν₀ − ν)⁴ (n + 1)/ν, as in a powder. The tensors are those calculated for the Raman spectrum, in the Cartesian axes of the relaxed cell, and are printed in its log.

The largest area is that of the mode at 130 cm⁻¹ (A) in the geometry zz, where the squared entry is 9.1775 Å⁴/amu. With that as 100, at 532 nm and 300 K, the areas are:

| cm⁻¹ | Symmetry | xx | yy | zz | yz | xz | xy |
| --- | --- | --- | --- | --- | --- | --- | --- |
| 24.9 | A | 0.0 | 0.9 | 0.0 | 3.0 | 1.9 | 0.3 |
| 26.0 | A | 0.1 | 0.2 | 1.7 | 0.0 | 1.3 | 0.5 |
| 27.0 | A | 7.3 | 5.3 | 3.8 | 0.2 | 0.0 | 0.0 |
| 27.5 | A | 0.1 | 0.1 | 0.1 | 1.7 | 1.6 | 0.4 |
| 27.8 | A | 0.0 | 0.1 | 0.6 | 0.1 | 0.0 | 0.2 |
| 28.2 | A | 0.1 | 0.0 | 1.8 | 0.4 | 0.8 | 0.0 |
| 28.9 | A | 0.6 | 0.0 | 0.7 | 5.1 | 2.8 | 0.0 |
| 29.4 | A | 0.8 | 0.8 | 0.0 | 1.7 | 0.0 | 1.4 |
| 30.5 | A | 0.7 | 0.1 | 0.4 | 0.9 | 0.5 | 0.6 |
| 30.7 | A | 1.1 | 0.3 | 0.3 | 0.0 | 0.4 | 0.0 |
| 31.9 | A | 1.0 | 0.6 | 0.2 | 0.0 | 0.1 | 0.2 |
| 32.2 | A | 3.8 | 23.1 | 3.1 | 2.3 | 0.0 | 0.0 |
| 32.3 | A | 0.4 | 2.9 | 0.0 | 0.0 | 0.2 | 0.1 |
| 33.1 | A | 0.3 | 3.4 | 0.9 | 0.0 | 1.2 | 0.2 |
| 33.3 | A | 0.1 | 1.3 | 1.1 | 1.2 | 1.1 | 0.3 |
| 37.1 | A | 4.2 | 9.3 | 0.3 | 5.1 | 11.2 | 1.2 |
| 37.5 | A | 7.2 | 4.1 | 0.0 | 0.7 | 1.1 | 0.6 |
| 38.4 | A | 0.1 | 0.1 | 0.8 | 0.2 | 0.3 | 0.3 |
| 39.1 | A | 0.1 | 0.5 | 0.8 | 0.6 | 0.5 | 0.0 |
| 39.7 | A | 1.7 | 0.0 | 1.0 | 0.3 | 0.0 | 0.2 |
| 40.4 | A | 1.3 | 1.6 | 0.3 | 0.1 | 0.7 | 0.0 |
| 40.9 | A | 6.1 | 0.8 | 3.3 | 1.8 | 4.5 | 2.0 |
| 41.4 | A | 13.1 | 3.6 | 0.3 | 2.2 | 0.5 | 2.4 |
| 41.8 | A | 6.3 | 0.2 | 5.4 | 0.0 | 6.9 | 2.9 |
| 43.9 | A | 0.4 | 0.3 | 0.1 | 0.0 | 0.0 | 0.0 |
| 44.5 | A | 0.0 | 0.6 | 1.6 | 0.2 | 0.7 | 0.6 |
| 46.2 | A | 0.4 | 0.0 | 0.0 | 0.9 | 0.1 | 0.0 |
| 47.9 | A | 0.2 | 0.7 | 0.1 | 1.8 | 8.9 | 0.0 |
| 48.4 | A | 1.2 | 0.0 | 0.0 | 0.1 | 0.2 | 0.0 |
| 49.2 | A | 0.0 | 4.8 | 2.4 | 4.0 | 0.0 | 1.5 |
| 50.1 | A | 2.2 | 3.7 | 0.4 | 0.2 | 0.8 | 0.1 |
| 50.4 | A | 4.8 | 38.4 | 9.3 | 4.5 | 1.2 | 0.5 |
| 51.8 | A | 0.0 | 0.0 | 0.2 | 1.1 | 0.0 | 0.6 |
| 52.0 | A | 0.2 | 0.8 | 0.7 | 0.1 | 0.0 | 1.0 |
| 52.6 | A | 0.0 | 0.6 | 0.4 | 1.9 | 0.0 | 1.0 |
| 53.4 | A | 5.6 | 0.9 | 3.4 | 4.3 | 0.3 | 2.6 |
| 53.6 | A | 0.3 | 2.2 | 0.9 | 0.3 | 0.5 | 0.4 |
| 55.1 | A | 0.3 | 1.2 | 0.0 | 0.0 | 3.1 | 3.3 |
| 56.1 | A | 0.2 | 0.2 | 0.0 | 0.0 | 0.0 | 0.1 |
| 56.5 | A | 0.0 | 0.0 | 0.2 | 0.0 | 5.6 | 1.5 |
| 57.6 | A | 26.2 | 10.9 | 2.6 | 9.7 | 4.2 | 0.6 |
| 58.5 | A | 0.3 | 0.3 | 1.1 | 0.3 | 0.0 | 0.1 |
| 59.5 | A | 42.1 | 4.6 | 15.1 | 3.7 | 1.7 | 3.4 |
| 60.8 | A | 19.7 | 35.1 | 2.7 | 6.0 | 18.9 | 1.7 |
| 60.9 | A | 0.7 | 11.0 | 17.7 | 5.0 | 7.3 | 3.1 |
| 61.6 | A | 8.0 | 0.2 | 7.0 | 8.9 | 0.5 | 2.4 |
| 61.7 | A | 0.0 | 0.2 | 0.6 | 0.8 | 0.0 | 0.8 |
| 62.8 | A | 1.3 | 3.1 | 14.9 | 1.5 | 3.4 | 1.2 |
| 64.1 | A | 3.9 | 3.7 | 0.0 | 13.4 | 4.1 | 2.8 |
| 68.6 | A | 0.0 | 0.2 | 0.0 | 0.0 | 0.1 | 0.1 |
| 69.1 | A | 0.1 | 0.0 | 0.0 | 0.0 | 0.0 | 0.0 |
| 80.5 | A | 7.5 | 8.6 | 6.5 | 0.1 | 0.0 | 0.2 |
| 85.6 | A | 56.7 | 49.4 | 60.4 | 0.4 | 0.2 | 0.3 |
| 91.1 | A | 6.6 | 1.5 | 1.1 | 0.0 | 0.0 | 0.0 |
| 92.9 | A | 0.0 | 0.0 | 0.0 | 0.0 | 0.0 | 0.0 |
| 97.5 | A | 4.2 | 0.3 | 2.0 | 0.0 | 0.2 | 0.0 |
| 98.5 | A | 0.0 | 0.2 | 0.7 | 0.0 | 0.0 | 0.3 |
| 98.7 | A | 0.6 | 0.1 | 0.0 | 0.1 | 0.2 | 0.1 |
| 99.7 | A | 0.1 | 0.1 | 0.7 | 0.2 | 0.0 | 0.1 |
| 101.3 | A | 1.7 | 1.1 | 0.2 | 0.0 | 0.2 | 0.0 |
| 102.5 | A | 1.1 | 0.2 | 0.9 | 0.3 | 0.2 | 0.4 |
| 103.3 | A | 0.2 | 0.0 | 0.1 | 0.1 | 0.5 | 0.1 |
| 103.7 | A | 0.3 | 2.2 | 0.6 | 0.2 | 0.0 | 0.1 |
| 105.3 | A | 11.6 | 0.3 | 6.7 | 7.8 | 4.7 | 0.6 |
| 109.9 | A | 0.0 | 0.6 | 1.9 | 0.0 | 1.0 | 0.2 |
| 110.1 | A | 4.6 | 0.3 | 6.3 | 1.7 | 0.6 | 2.6 |
| 110.7 | A | 1.9 | 21.7 | 1.1 | 0.6 | 3.2 | 0.0 |
| 112.0 | A | 0.0 | 2.2 | 0.3 | 0.7 | 0.3 | 0.0 |
| 112.9 | A | 4.4 | 4.8 | 1.9 | 0.0 | 2.3 | 3.7 |
| 113.8 | A | 0.0 | 0.9 | 0.0 | 1.0 | 0.7 | 0.2 |
| 114.6 | A | 8.4 | 0.7 | 0.2 | 2.8 | 0.1 | 1.5 |
| 114.7 | A | 5.9 | 8.2 | 0.1 | 0.5 | 0.4 | 0.9 |
| 116.0 | A | 1.5 | 0.4 | 0.8 | 0.1 | 3.1 | 0.6 |
| 117.2 | A | 0.3 | 0.3 | 0.2 | 0.1 | 1.5 | 0.1 |
| 117.9 | A | 0.5 | 0.3 | 0.0 | 1.6 | 6.7 | 1.4 |
| 120.1 | A | 4.3 | 8.2 | 6.6 | 2.1 | 0.4 | 9.3 |
| 120.7 | A | 0.7 | 0.7 | 0.0 | 0.0 | 0.0 | 0.3 |
| 121.6 | A | 0.5 | 0.6 | 0.1 | 0.1 | 0.2 | 1.5 |
| 123.3 | A | 0.1 | 0.2 | 0.0 | 0.1 | 0.1 | 0.0 |
| 124.3 | A | 1.3 | 13.5 | 4.4 | 1.5 | 4.2 | 0.8 |
| 124.6 | A | 1.6 | 3.2 | 0.3 | 0.0 | 0.0 | 0.0 |
| 127.1 | A | 0.0 | 0.2 | 0.1 | 0.0 | 0.1 | 0.1 |
| 128.0 | A | 0.0 | 0.0 | 1.7 | 0.5 | 0.1 | 0.1 |
| 128.3 | A | 4.0 | 3.9 | 0.1 | 4.1 | 0.7 | 0.9 |
| 130.3 | A | 78.1 | 67.3 | 100.0 | 3.8 | 0.6 | 2.0 |
| 130.6 | A | 1.9 | 1.9 | 3.2 | 0.1 | 0.0 | 0.0 |
| 130.8 | A | 24.4 | 17.9 | 30.6 | 1.5 | 0.2 | 1.4 |
| 135.3 | A | 0.2 | 35.2 | 2.2 | 14.4 | 12.3 | 0.7 |
| 135.9 | A | 8.3 | 6.0 | 0.8 | 0.2 | 24.4 | 5.3 |
| 136.5 | A | 0.2 | 20.1 | 1.2 | 5.2 | 6.4 | 0.0 |
| 137.7 | A | 0.1 | 13.8 | 0.0 | 0.2 | 0.3 | 0.1 |
| 138.2 | A | 1.1 | 1.1 | 0.0 | 0.5 | 1.8 | 0.5 |
| 138.6 | A | 0.2 | 1.0 | 0.0 | 1.4 | 1.5 | 0.0 |
| 138.8 | A | 3.2 | 0.2 | 1.4 | 0.3 | 0.3 | 1.3 |
| 139.2 | A | 3.0 | 0.1 | 0.2 | 0.0 | 0.0 | 0.3 |
| 139.8 | A | 2.1 | 0.0 | 0.0 | 1.8 | 3.3 | 0.0 |
| 140.4 | A | 2.8 | 0.0 | 1.0 | 0.0 | 1.8 | 1.6 |
| 141.4 | A | 2.4 | 0.4 | 2.2 | 1.1 | 0.1 | 1.2 |
| 142.4 | A | 2.1 | 2.2 | 0.3 | 0.5 | 1.3 | 0.9 |
| 143.0 | A | 7.1 | 8.1 | 1.1 | 0.5 | 5.4 | 0.3 |
| 145.2 | A | 8.2 | 0.6 | 5.7 | 1.7 | 0.1 | 2.3 |
| 145.8 | A | 4.5 | 1.6 | 0.5 | 2.0 | 0.5 | 1.6 |
| 162.3 | A | 0.1 | 0.7 | 0.6 | 0.2 | 0.3 | 0.1 |
| 163.7 | A | 0.1 | 0.0 | 0.1 | 0.0 | 0.1 | 0.0 |
| 164.5 | A | 0.0 | 0.0 | 0.0 | 0.0 | 0.0 | 0.0 |
| 165.1 | A | 0.0 | 0.0 | 0.6 | 0.0 | 0.0 | 0.0 |
| 167.0 | A | 1.0 | 0.6 | 0.0 | 0.1 | 0.1 | 0.2 |
| 169.9 | A | 0.0 | 0.0 | 0.8 | 0.0 | 0.1 | 0.0 |
| 171.0 | A | 0.0 | 0.0 | 0.0 | 0.0 | 0.0 | 0.0 |
| 171.4 | A | 0.1 | 0.0 | 0.0 | 0.0 | 0.0 | 0.1 |
| 172.6 | A | 0.1 | 0.1 | 0.2 | 0.0 | 0.1 | 0.0 |
| 173.5 | A | 0.0 | 0.0 | 0.0 | 0.1 | 0.0 | 0.0 |
| 174.0 | A | 0.2 | 0.0 | 0.1 | 0.0 | 0.0 | 0.0 |
| 174.2 | A | 0.0 | 0.2 | 0.0 | 0.0 | 0.0 | 0.0 |
| 176.7 | A | 0.3 | 0.0 | 1.2 | 0.0 | 0.0 | 0.0 |
| 178.8 | A | 0.4 | 0.1 | 0.5 | 0.2 | 0.0 | 0.0 |
| 180.4 | A | 0.7 | 0.0 | 0.1 | 0.0 | 0.0 | 0.1 |
| 182.1 | A | 0.7 | 0.0 | 1.0 | 0.5 | 0.1 | 0.6 |
| 183.4 | A | 0.0 | 0.0 | 0.4 | 0.4 | 0.0 | 0.6 |
| 183.7 | A | 0.0 | 0.0 | 0.2 | 0.0 | 0.0 | 0.1 |
| 185.6 | A | 0.2 | 0.1 | 0.0 | 0.0 | 0.1 | 0.2 |
| 186.7 | A | 0.4 | 0.0 | 0.0 | 0.0 | 0.0 | 0.0 |
| 188.7 | A | 0.0 | 0.1 | 0.1 | 0.0 | 0.0 | 0.1 |

The polar modes' values are for transverse waves, and a geometry that makes a longitudinal or an oblique wave would shift them.

The Raman tensors are static ones, which hold for a laser well below the crystal's electronic transitions. On its k-mesh, r²SCAN+rVV10 gives 2.17 eV for both the gap and the smallest direct gap. The r²SCAN run for the field gives a gap of 2.22 eV on its own mesh. The laser's 2.33 eV is above every gap calculated here, so the crystal is likely to absorb the light and scatter it resonantly.

These gaps are only a guide to where absorption starts, since semilocal functionals tend to make gaps too small, a k-mesh can miss the band edges, and excitons are left out. The modes' frequencies and symmetries don't depend on the laser, but the strengths are those of scattering far from resonance, and a spectrum measured with this laser may have different ones.

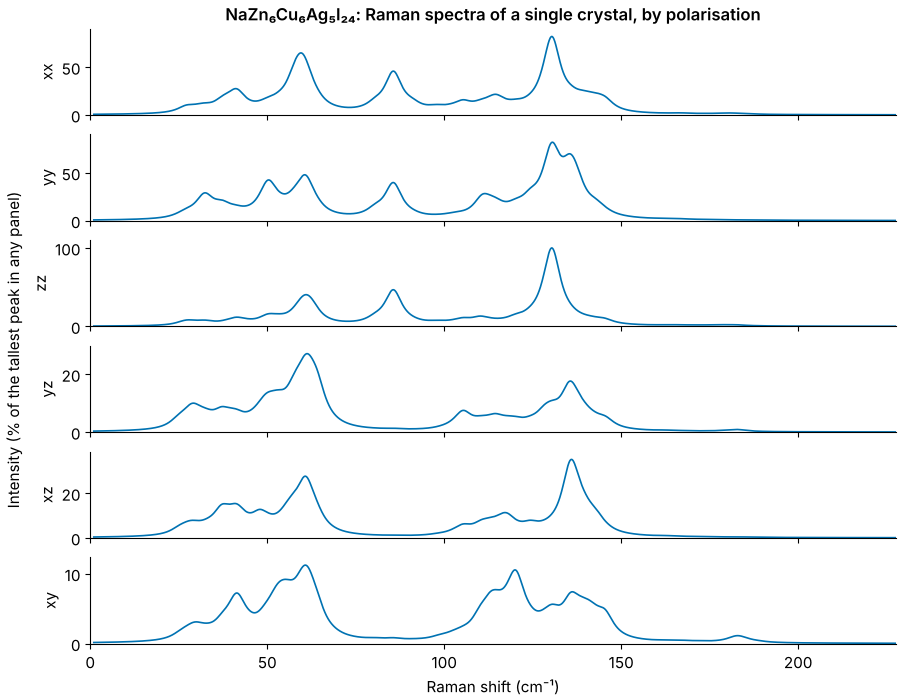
The Raman spectra of a single crystal of ordering F2-1 (P1) at 532 nm and 300 K, with resonance left out. Each panel's two letters are the Cartesian axes along which the incoming and the scattered light are polarised, and each has its own scale. Lines are drawn 6 cm⁻¹ wide.

Further known sources of error: the mesh of k-points or wave vectors.
